# Thermal expansion and heat capacity: SrNb5Pt3, polymorph F1

SrNb5Pt3 is treated as an alloy, with no charges.

The phonons here are calculated in the learned interatomic potential that was used for the structure search.

A harmonic crystal doesn't expand. A real one does because its frequencies change with strain, so that straining it can lower the phonons' free energy at the cost of some elastic energy. Two routes are taken. The first expands to first order about the static structure, which gives every direction. The second finds the least of the free energy over several volumes, which also gives the bulk modulus against temperature, but it keeps the static shape of the cell at each volume. Neither includes the change of frequency that the phonons' own amplitudes bring.

Polymorph F1's values are those of ordering F1-1 (P1, 36 atoms) alone. It stands for 100% of the weight at 300 K, which is its own and that of any other orderings that weren't calculated and are assigned to it. It is periodic, so disorder among the sites isn't included.

## Polymorph F1

The ordering (P1, 36 atoms) was taken from DFT and relaxed again in the learned potential, since phonons need a structure at rest in the forces that are used. Its volume went from 18.640 to 18.562 Å³ per atom, a change of −0.4%, and the furthest that an atom moved within the cell was 0.049 Å. The conventional cell is then a = 6.407, b = 6.698 and c = 15.743 Å, with α = 96.1°, β = 95.8° and γ = 90.0°.

The force constants come from moving each of the 36 atoms of the primitive cell by ±0.02 Å along three axes, in a supercell of 2196 atoms whose shortest repeat is 36.4 Å. On a mesh of 10×10×4 wave vectors, which avoids Γ, the frequencies reach 7.63 THz and average 4.26 THz. The lowest is 0.26 THz, so none is imaginary.

The mesh's modes are spread as follows, per atom of the crystal. Each mode is divided among the elements by their shares of its kinetic energy.

| Frequency (THz) | All | Sr | Nb | Pt |
| --- | --- | --- | --- | --- |
| 0.25 to 0.51 | 0.0011 | 0.0001 | 0.0004 | 0.0006 |
| 0.51 to 0.76 | 0.0069 | 0.0005 | 0.0027 | 0.0037 |
| 0.76 to 1.02 | 0.0174 | 0.0011 | 0.0059 | 0.0104 |
| 1.02 to 1.27 | 0.0437 | 0.0019 | 0.0119 | 0.0299 |
| 1.27 to 1.53 | 0.0567 | 0.0027 | 0.0133 | 0.0406 |
| 1.53 to 1.78 | 0.1144 | 0.0080 | 0.0214 | 0.0850 |
| 1.78 to 2.04 | 0.1213 | 0.0124 | 0.0202 | 0.0886 |
| 2.04 to 2.29 | 0.1169 | 0.0093 | 0.0179 | 0.0897 |
| 2.29 to 2.55 | 0.1667 | 0.0127 | 0.0198 | 0.1342 |
| 2.55 to 2.80 | 0.2121 | 0.0196 | 0.0179 | 0.1745 |
| 2.80 to 3.05 | 0.1421 | 0.0197 | 0.0127 | 0.1096 |
| 3.05 to 3.31 | 0.0889 | 0.0295 | 0.0111 | 0.0482 |
| 3.31 to 3.56 | 0.0951 | 0.0351 | 0.0298 | 0.0302 |
| 3.56 to 3.82 | 0.0831 | 0.0311 | 0.0329 | 0.0191 |
| 3.82 to 4.07 | 0.0818 | 0.0280 | 0.0398 | 0.0140 |
| 4.07 to 4.33 | 0.1022 | 0.0212 | 0.0678 | 0.0133 |
| 4.33 to 4.58 | 0.1433 | 0.0198 | 0.1083 | 0.0153 |
| 4.58 to 4.84 | 0.1543 | 0.0277 | 0.1102 | 0.0164 |
| 4.84 to 5.09 | 0.1690 | 0.0223 | 0.1323 | 0.0144 |
| 5.09 to 5.34 | 0.1429 | 0.0197 | 0.1113 | 0.0119 |
| 5.34 to 5.60 | 0.1294 | 0.0094 | 0.1097 | 0.0104 |
| 5.60 to 5.85 | 0.1447 | 0.0007 | 0.1333 | 0.0106 |
| 5.85 to 6.11 | 0.1108 | 0.0002 | 0.1025 | 0.0081 |
| 6.11 to 6.36 | 0.1053 | 0.0002 | 0.0976 | 0.0075 |
| 6.36 to 6.62 | 0.1139 | 0.0001 | 0.1088 | 0.0050 |
| 6.62 to 6.87 | 0.0847 | 0.0001 | 0.0818 | 0.0029 |
| 6.87 to 7.13 | 0.1194 | 0.0000 | 0.1165 | 0.0029 |
| 7.13 to 7.38 | 0.0994 | 0.0000 | 0.0974 | 0.0021 |
| 7.38 to 7.64 | 0.0322 | 0.0000 | 0.0314 | 0.0009 |

### Heat capacity and entropy

With x = hν/kT, a mode adds k·x²eˣ/(eˣ − 1)² to the heat capacity, k[x/(eˣ − 1) − ln(1 − e⁻ˣ)] to the entropy, and hν/2 + kT ln(1 − e⁻ˣ) to the free energy. These are averaged over the mesh, and given per atom. The mean square frequency is 21.33 THz², which corresponds to a Debye temperature of (h/k)·√(5⟨ν²⟩/3) = 286 K.

| T (K) | Free energy (meV) | Energy (meV) | Entropy (k) | Cv (k) | Cv (J/(g K)) |
| --- | --- | --- | --- | --- | --- |
| 0 | 26.46 | 26.46 | 0.0000 | 0.0000 | 0.0000 |
| 30 | 26.32 | 26.82 | 0.1914 | 0.4713 | 0.0310 |
| 40 | 26.09 | 27.36 | 0.3691 | 0.7800 | 0.0513 |
| 50 | 25.68 | 28.16 | 0.5759 | 1.0815 | 0.0712 |
| 75 | 23.84 | 31.20 | 1.1393 | 1.7023 | 0.1120 |
| 100 | 20.78 | 35.34 | 1.6894 | 2.1103 | 0.1388 |
| 125 | 16.59 | 40.19 | 2.1901 | 2.3672 | 0.1557 |
| 150 | 11.39 | 45.48 | 2.6373 | 2.5325 | 0.1666 |
| 200 | −1.67 | 56.84 | 3.3947 | 2.7194 | 0.1789 |
| 250 | −17.67 | 68.78 | 4.0129 | 2.8146 | 0.1852 |
| 300 | −36.11 | 81.04 | 4.5313 | 2.8690 | 0.1888 |
| 350 | −56.61 | 93.48 | 4.9762 | 2.9027 | 0.1910 |
| 400 | −78.91 | 106.03 | 5.3654 | 2.9250 | 0.1924 |
| 450 | −102.78 | 118.67 | 5.7109 | 2.9405 | 0.1935 |
| 500 | −128.07 | 131.37 | 6.0213 | 2.9516 | 0.1942 |
| 600 | −182.35 | 156.87 | 6.5608 | 2.9662 | 0.1951 |
| 700 | −240.91 | 182.47 | 7.0188 | 2.9751 | 0.1957 |
| 800 | −303.14 | 208.14 | 7.4165 | 2.9809 | 0.1961 |
| 900 | −368.60 | 233.84 | 7.7678 | 2.9849 | 0.1964 |
| 1000 | −436.92 | 259.58 | 8.0825 | 2.9878 | 0.1966 |

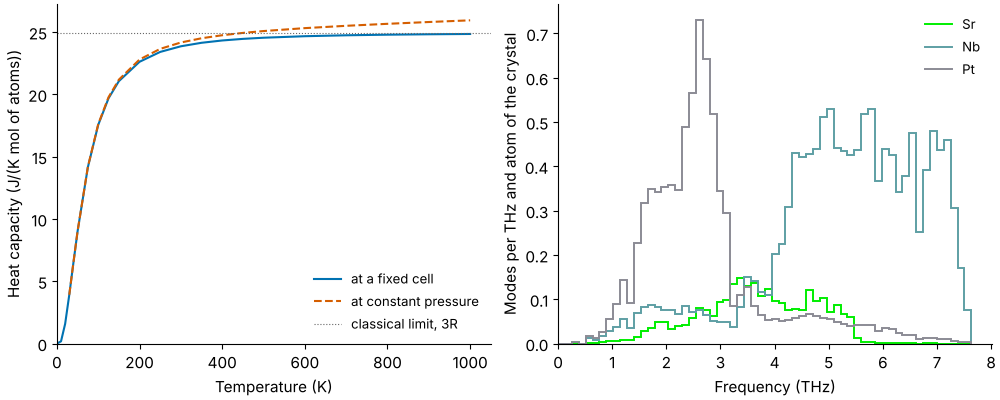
The lattice's heat capacity in F1 (left), and the density of the phonons from which it comes, divided among the elements by their shares of each mode's kinetic energy (right).

### Stiffness

The cell was strained by ±0.6% in each of the six Voigt directions, with shears as engineering strains, and its atoms were relaxed each time. x, y and z are the Cartesian axes in which the conventional cell's unit vectors are a = (−1.000, 0.000, 0.000), b = (0.000, −1.000, 0.000), c = (0.102, 0.106, 0.989). Stresses are in GPa, and positive in tension.

| Strain | xx | yy | zz | yz | xz | xy | Energy (meV/atom) | Largest shift (Å) |
| --- | --- | --- | --- | --- | --- | --- | --- | --- |
| +xx | 1.170 | 0.671 | 0.689 | 0.000 | 0.001 | 0.000 | 0.411 | 0.014 |
| −xx | −1.210 | −0.696 | −0.713 | 0.000 | 0.000 | 0.000 | 0.420 | 0.014 |
| +yy | 0.670 | 1.265 | 0.700 | 0.000 | 0.000 | 0.000 | 0.444 | 0.010 |
| −yy | −0.697 | −1.312 | −0.725 | 0.000 | 0.000 | 0.000 | 0.455 | 0.010 |
| +zz | 0.687 | 0.699 | 1.366 | 0.000 | −0.001 | 0.000 | 0.479 | 0.009 |
| −zz | −0.715 | −0.726 | −1.410 | 0.000 | 0.001 | −0.001 | 0.489 | 0.009 |
| +yz | −0.006 | −0.005 | −0.005 | 0.331 | 0.000 | 0.000 | 0.117 | 0.011 |
| −yz | −0.005 | −0.005 | −0.004 | −0.331 | 0.001 | 0.000 | 0.117 | 0.011 |
| +xz | −0.003 | −0.007 | −0.005 | −0.001 | 0.296 | 0.000 | 0.105 | 0.011 |
| −xz | −0.004 | −0.007 | −0.003 | 0.001 | −0.295 | 0.000 | 0.105 | 0.011 |
| +xy | −0.005 | −0.004 | −0.003 | 0.000 | 0.000 | 0.407 | 0.144 | 0.005 |
| −xy | −0.004 | −0.004 | −0.004 | 0.000 | 0.000 | −0.407 | 0.144 | 0.005 |

Each column of the stiffness is the difference between two such stresses over 0.012. So C₁₁ = (1.170 − (−1.210))/0.012 = 198.3 GPa. Making the matrix symmetric and giving it the relaxed structure's symmetry changes no entry by more than 0.1 GPa.

| C (GPa) | xx | yy | zz | yz | xz | xy |
| --- | --- | --- | --- | --- | --- | --- |
| xx | 198.3 | 113.9 | 116.8 | 0.0 | 0.1 | 0.0 |
| yy | 113.9 | 214.7 | 118.8 | 0.0 | 0.0 | 0.0 |
| zz | 116.8 | 118.8 | 231.4 | −0.1 | −0.1 | 0.1 |
| yz | 0.0 | 0.0 | −0.1 | 55.1 | −0.1 | 0.0 |
| xz | 0.1 | 0.0 | −0.1 | −0.1 | 49.3 | 0.0 |
| xy | 0.0 | 0.0 | 0.1 | 0.0 | 0.0 | 67.9 |

Its least eigenvalue is 49.3 GPa, so it resists every strain. Its inverse is the compliance S, and one over the sum of S's upper left nine entries is the static bulk modulus under even pressure, 148.4 GPa.

### Grüneisen parameters

The force constants were calculated again in each of the twelve strained cells. A mode with eigenvector e and angular frequency ω then has γᵢ = −⟨e|∂D/∂εᵢ|e⟩/(2ω²) = −∂ln ω/∂εᵢ, where D is the dynamical matrix, and its volume parameter is the mean of γ along x, y and z. The optical modes at Γ are these. Modes within 0.005 THz share their mean.

| Mode | THz | Mostly | γ xx | γ yy | γ zz | γ volume |
| --- | --- | --- | --- | --- | --- | --- |
| 4 | 1.16 | Pt 64% | 2.05 | 3.87 | 2.01 | 2.64 |
| 5 | 1.26 | Pt 66% | 2.20 | 2.07 | 2.54 | 2.27 |
| 6 | 1.43 | Pt 78% | −2.35 | 3.38 | −0.75 | 0.09 |
| 7 | 1.56 | Pt 54% | 2.06 | 2.57 | 0.70 | 1.78 |
| 8 | 1.58 | Pt 76% | 3.20 | 4.56 | −0.83 | 2.31 |
| 9 | 1.60 | Pt 57% | 3.15 | 4.75 | 1.54 | 3.14 |
| 10 | 1.63 | Pt 54% | 2.97 | 3.66 | 2.08 | 2.90 |
| 11 | 1.69 | Pt 86% | 3.70 | 5.56 | −0.59 | 2.89 |
| 12 | 1.77 | Sr 48% | 4.70 | 4.97 | 2.46 | 4.05 |
| 13 | 1.88 | Sr 48% | 4.86 | 1.16 | 2.29 | 2.77 |
| 14 | 1.94 | Pt 50% | 4.55 | 0.21 | 1.52 | 2.09 |
| 15 | 1.99 | Pt 89% | 6.08 | 3.19 | −1.44 | 2.61 |
| 16 | 2.05 | Pt 82% | 0.79 | 1.65 | 1.84 | 1.43 |
| 17 | 2.13 | Pt 67% | 4.16 | 0.19 | 1.59 | 1.98 |
| 18 | 2.38 | Pt 85% | 0.12 | 1.54 | 2.45 | 1.37 |
| 19 | 2.39 | Pt 81% | 0.81 | 1.32 | 2.78 | 1.64 |
| 20 | 2.48 | Pt 95% | 3.17 | 2.26 | 1.84 | 2.43 |
| 21 | 2.51 | Pt 87% | 0.98 | 0.35 | 1.88 | 1.07 |
| 22 | 2.54 | Pt 78% | 2.16 | 2.00 | 2.24 | 2.13 |
| 23 | 2.56 | Pt 60% | 2.54 | 2.49 | 2.34 | 2.46 |
| 24 | 2.57 | Pt 93% | 2.14 | 2.23 | 1.53 | 1.97 |
| 25 | 2.58 | Pt 53% | 2.39 | 2.38 | 2.56 | 2.44 |
| 26 | 2.59 | Pt 54% | 2.54 | 2.43 | 2.09 | 2.35 |
| 27 | 2.65 | Pt 97% | 2.09 | 2.60 | 1.10 | 1.93 |
| 28 | 2.67 | Pt 90% | 1.46 | 2.28 | 1.59 | 1.78 |
| 29 | 2.68 | Pt 87% | 0.42 | 2.11 | 1.80 | 1.45 |
| 30 | 2.71 | Pt 99% | 2.17 | 1.79 | 0.94 | 1.63 |
| 31 | 2.72 | Pt 83% | 1.70 | 1.93 | 1.85 | 1.82 |
| 32 | 2.76 | Pt 93% | 1.28 | 1.45 | 1.79 | 1.51 |
| 33 | 2.80 | Pt 90% | 3.43 | 2.12 | 0.67 | 2.07 |
| 34 | 2.81 | Pt 90% | 1.52 | 1.83 | 2.03 | 1.79 |
| 35 | 2.85 | Pt 91% | 1.35 | 1.34 | 1.80 | 1.50 |
| 36 | 2.96 | Pt 87% | 1.01 | 1.21 | 2.88 | 1.70 |
| 37 | 2.97 | Sr 63% | 2.47 | 3.01 | 5.47 | 3.65 |
| 38 | 2.99 | Pt 68% | 1.91 | 2.00 | 3.32 | 2.41 |
| 39 | 3.03 | Pt 92% | 2.74 | 1.91 | 1.34 | 2.00 |
| 40 | 3.16 | Pt 84% | 0.26 | 2.99 | 1.26 | 1.50 |
| 41 | 3.39 | Sr 77% | 2.21 | 3.45 | 4.30 | 3.32 |
| 42 | 3.40 | Nb 50% | 2.32 | 1.89 | 2.08 | 2.10 |
| 43 | 3.43 | Pt 48% | 1.68 | 3.09 | 1.89 | 2.22 |
| 44 | 3.53 | Nb 65% | 2.73 | 0.53 | 1.37 | 1.54 |
| 45 | 3.67 | Pt 44% | 1.89 | 2.86 | 2.76 | 2.50 |
| 46 | 3.83 | Nb 75% | 1.91 | 1.22 | 1.20 | 1.44 |
| 47 | 3.84 | Nb 72% | 1.91 | 1.22 | 1.20 | 1.44 |
| 48 | 3.90 | Nb 63% | 1.04 | 0.60 | 1.67 | 1.11 |
| 49 | 3.99 | Nb 87% | 1.45 | 2.35 | 1.75 | 1.85 |
| 50 | 4.15 | Sr 77% | 3.03 | 3.05 | 3.94 | 3.34 |
| 51 | 4.35 | Nb 98% | 0.88 | 1.42 | 1.41 | 1.24 |
| 52 | 4.37 | Nb 98% | 1.49 | 1.51 | 1.38 | 1.46 |
| 53 | 4.44 | Nb 87% | 1.08 | 1.50 | 1.36 | 1.31 |
| 54 | 4.48 | Nb 88% | 1.59 | 1.62 | 1.32 | 1.51 |
| 55 | 4.49 | Nb 97% | 1.59 | 1.62 | 1.32 | 1.51 |
| 56 | 4.53 | Nb 73% | 1.28 | 1.83 | 1.89 | 1.67 |
| 57 | 4.61 | Nb 81% | 1.51 | 1.42 | 1.33 | 1.42 |
| 58 | 4.63 | Nb 95% | 1.35 | 1.97 | 0.67 | 1.33 |
| 59 | 4.70 | Sr 92% | 0.25 | 2.61 | 0.94 | 1.27 |
| 60 | 4.76 | Nb 78% | 1.60 | 1.83 | 1.82 | 1.75 |
| 61 | 4.77 | Nb 86% | 1.44 | 1.82 | 1.57 | 1.61 |
| 62 | 4.77 | Nb 90% | 1.24 | 1.97 | 1.53 | 1.58 |
| 63 | 4.80 | Nb 83% | 1.57 | 1.72 | 1.63 | 1.64 |
| 64 | 4.84 | Nb 95% | 1.28 | 1.79 | 0.93 | 1.34 |
| 65 | 4.90 | Nb 87% | 1.51 | 2.28 | 1.48 | 1.76 |
| 66 | 4.95 | Nb 80% | 1.26 | 1.22 | 1.48 | 1.32 |
| 67 | 4.99 | Nb 85% | 1.18 | 1.62 | 1.39 | 1.40 |
| 68 | 5.01 | Nb 90% | 0.93 | 1.62 | 0.87 | 1.14 |
| 69 | 5.03 | Nb 91% | 1.28 | 1.74 | 0.87 | 1.30 |
| 70 | 5.08 | Sr 97% | 0.89 | 2.49 | 0.69 | 1.36 |
| 71 | 5.13 | Nb 97% | 1.93 | 1.50 | 0.66 | 1.36 |
| 72 | 5.14 | Nb 83% | 1.84 | 1.48 | 1.47 | 1.60 |
| 73 | 5.21 | Nb 95% | 1.12 | 1.34 | 1.67 | 1.38 |
| 74 | 5.25 | Sr 98% | 2.46 | 0.08 | 0.63 | 1.06 |
| 75 | 5.27 | Nb 94% | 1.22 | 1.51 | 1.82 | 1.52 |
| 76 | 5.33 | Nb 93% | 1.58 | 1.34 | 1.37 | 1.43 |
| 77 | 5.49 | Sr 68% | 2.02 | 0.91 | 0.89 | 1.27 |
| 78 | 5.52 | Nb 62% | 1.40 | 1.41 | 1.34 | 1.38 |
| 79 | 5.65 | Nb 93% | 0.74 | 0.69 | 1.79 | 1.08 |
| 80 | 5.72 | Nb 93% | 1.00 | 2.87 | 0.85 | 1.58 |
| 81 | 5.76 | Nb 91% | 1.71 | 1.80 | 1.00 | 1.50 |
| 82 | 5.85 | Nb 90% | 1.96 | 1.42 | 1.06 | 1.48 |
| 83 | 5.86 | Nb 95% | 0.80 | 1.13 | 1.95 | 1.30 |
| 84 | 5.89 | Nb 98% | 0.95 | 0.80 | 1.41 | 1.05 |
| 85 | 5.90 | Nb 95% | 1.54 | 1.48 | 1.47 | 1.50 |
| 86 | 5.97 | Nb 92% | 1.27 | 1.19 | 1.39 | 1.29 |
| 87 | 6.10 | Nb 92% | 2.12 | 2.15 | 1.13 | 1.80 |
| 88 | 6.12 | Nb 91% | 2.07 | 1.81 | 1.19 | 1.69 |
| 89 | 6.17 | Nb 89% | 1.12 | 1.38 | 1.44 | 1.31 |
| 90 | 6.22 | Nb 91% | 2.17 | 1.75 | 0.96 | 1.62 |
| 91 | 6.40 | Nb 93% | 1.97 | 1.85 | 1.09 | 1.63 |
| 92 | 6.53 | Nb 97% | 1.95 | 1.49 | 1.25 | 1.56 |
| 93 | 6.59 | Nb 94% | 2.07 | 1.56 | 1.21 | 1.61 |
| 94 | 6.59 | Nb 95% | 2.07 | 1.56 | 1.21 | 1.61 |
| 95 | 6.68 | Nb 96% | 1.13 | 1.93 | 1.00 | 1.36 |
| 96 | 6.69 | Nb 95% | 1.16 | 1.52 | 1.42 | 1.36 |
| 97 | 6.77 | Nb 98% | 1.20 | 1.92 | 1.30 | 1.48 |
| 98 | 6.79 | Nb 98% | 1.55 | 2.39 | 0.69 | 1.55 |
| 99 | 6.88 | Nb 95% | 1.06 | 2.07 | 0.81 | 1.31 |
| 100 | 7.00 | Nb 97% | 2.37 | 1.96 | 1.11 | 1.81 |
| 101 | 7.12 | Nb 98% | 1.81 | 1.52 | 1.26 | 1.53 |
| 102 | 7.13 | Nb 98% | 1.43 | 2.06 | 1.44 | 1.64 |
| 103 | 7.14 | Nb 98% | 1.53 | 1.36 | 1.35 | 1.41 |
| 104 | 7.26 | Nb 98% | 1.54 | 1.94 | 1.03 | 1.50 |
| 105 | 7.31 | Nb 97% | 1.47 | 1.68 | 1.38 | 1.51 |
| 106 | 7.42 | Nb 99% | 1.66 | 2.38 | 1.23 | 1.75 |
| 107 | 7.54 | Nb 96% | 1.89 | 1.41 | 0.90 | 1.40 |
| 108 | 7.64 | Nb 96% | 2.08 | 1.49 | 1.07 | 1.55 |

Over the whole mesh, with the branches numbered by frequency at each wave vector:

| Branch | Range (THz) | Mean γ | Its standard deviation | Heat capacity at 300 K (k) | Mostly |
| --- | --- | --- | --- | --- | --- |
| 1 | 0.26 to 1.20 | 1.59 | 0.88 | 0.998 | Pt 66% |
| 2 | 0.28 to 1.43 | 1.64 | 0.52 | 0.997 | Pt 66% |
| 3 | 0.56 to 1.51 | 1.55 | 0.38 | 0.996 | Pt 67% |
| 4 | 0.91 to 1.57 | 1.51 | 0.40 | 0.996 | Pt 70% |
| 5 | 1.11 to 1.61 | 1.36 | 0.44 | 0.995 | Pt 74% |
| 6 | 1.43 to 1.69 | 1.25 | 0.49 | 0.995 | Pt 75% |
| 7 | 1.56 to 1.78 | 1.70 | 0.38 | 0.994 | Pt 74% |
| 8 | 1.59 to 1.85 | 1.90 | 0.66 | 0.994 | Pt 72% |
| 9 | 1.63 to 1.90 | 1.94 | 0.47 | 0.993 | Pt 75% |
| 10 | 1.67 to 1.94 | 1.82 | 0.38 | 0.993 | Pt 75% |
| 11 | 1.70 to 2.05 | 1.83 | 0.46 | 0.992 | Pt 74% |
| 12 | 1.78 to 2.10 | 1.81 | 0.56 | 0.992 | Pt 71% |
| 13 | 1.87 to 2.13 | 1.70 | 0.34 | 0.991 | Pt 74% |
| 14 | 1.91 to 2.19 | 1.71 | 0.36 | 0.991 | Pt 73% |
| 15 | 1.96 to 2.24 | 1.78 | 0.34 | 0.990 | Pt 81% |
| 16 | 2.00 to 2.28 | 1.80 | 0.40 | 0.990 | Pt 78% |
| 17 | 2.05 to 2.32 | 1.70 | 0.38 | 0.989 | Pt 76% |
| 18 | 2.14 to 2.40 | 1.68 | 0.38 | 0.989 | Pt 75% |
| 19 | 2.26 to 2.43 | 1.61 | 0.23 | 0.988 | Pt 78% |
| 20 | 2.30 to 2.48 | 1.67 | 0.24 | 0.988 | Pt 80% |
| 21 | 2.34 to 2.51 | 1.70 | 0.29 | 0.987 | Pt 81% |
| 22 | 2.38 to 2.53 | 1.62 | 0.22 | 0.987 | Pt 85% |
| 23 | 2.41 to 2.57 | 1.62 | 0.23 | 0.987 | Pt 84% |
| 24 | 2.46 to 2.60 | 1.86 | 0.30 | 0.986 | Pt 80% |
| 25 | 2.53 to 2.62 | 1.81 | 0.18 | 0.986 | Pt 83% |
| 26 | 2.56 to 2.65 | 1.84 | 0.25 | 0.986 | Pt 82% |
| 27 | 2.60 to 2.70 | 1.78 | 0.24 | 0.985 | Pt 82% |
| 28 | 2.62 to 2.74 | 1.77 | 0.20 | 0.985 | Pt 82% |
| 29 | 2.66 to 2.78 | 1.80 | 0.20 | 0.984 | Pt 83% |
| 30 | 2.70 to 2.83 | 1.74 | 0.21 | 0.984 | Pt 81% |
| 31 | 2.73 to 2.87 | 1.78 | 0.19 | 0.983 | Pt 82% |
| 32 | 2.75 to 2.90 | 1.76 | 0.19 | 0.983 | Pt 83% |
| 33 | 2.78 to 2.99 | 1.83 | 0.22 | 0.983 | Pt 80% |
| 34 | 2.80 to 3.08 | 1.76 | 0.17 | 0.982 | Pt 81% |
| 35 | 2.84 to 3.12 | 1.97 | 0.20 | 0.981 | Pt 75% |
| 36 | 2.93 to 3.31 | 2.07 | 0.45 | 0.980 | Pt 66% |
| 37 | 2.95 to 3.40 | 2.21 | 0.48 | 0.980 | Pt 66% |
| 38 | 2.99 to 3.46 | 2.62 | 0.64 | 0.979 | Pt 48% |
| 39 | 3.02 to 3.50 | 2.49 | 0.62 | 0.978 | Sr 47% |
| 40 | 3.14 to 3.53 | 2.26 | 0.53 | 0.977 | Sr 45% |
| 41 | 3.28 to 3.58 | 2.23 | 0.53 | 0.976 | Sr 40% |
| 42 | 3.40 to 3.72 | 2.10 | 0.44 | 0.974 | Nb 38% |
| 43 | 3.43 to 3.78 | 2.05 | 0.43 | 0.973 | Nb 42% |
| 44 | 3.51 to 3.80 | 2.07 | 0.46 | 0.972 | Nb 42% |
| 45 | 3.53 to 3.87 | 2.17 | 0.37 | 0.971 | Sr 49% |
| 46 | 3.60 to 3.95 | 2.04 | 0.50 | 0.970 | Nb 43% |
| 47 | 3.67 to 4.01 | 1.89 | 0.45 | 0.968 | Nb 48% |
| 48 | 3.88 to 4.08 | 1.91 | 0.59 | 0.967 | Nb 53% |
| 49 | 3.95 to 4.16 | 1.80 | 0.46 | 0.965 | Nb 66% |
| 50 | 4.03 to 4.26 | 1.71 | 0.49 | 0.964 | Nb 66% |
| 51 | 4.09 to 4.35 | 1.51 | 0.10 | 0.963 | Nb 66% |
| 52 | 4.13 to 4.39 | 1.56 | 0.11 | 0.962 | Nb 70% |
| 53 | 4.20 to 4.44 | 1.49 | 0.09 | 0.961 | Nb 81% |
| 54 | 4.25 to 4.50 | 1.50 | 0.08 | 0.960 | Nb 77% |
| 55 | 4.30 to 4.53 | 1.49 | 0.07 | 0.959 | Nb 66% |
| 56 | 4.33 to 4.59 | 1.50 | 0.08 | 0.958 | Nb 77% |
| 57 | 4.40 to 4.63 | 1.50 | 0.09 | 0.957 | Nb 68% |
| 58 | 4.43 to 4.70 | 1.48 | 0.12 | 0.956 | Nb 67% |
| 59 | 4.47 to 4.76 | 1.50 | 0.17 | 0.955 | Nb 70% |
| 60 | 4.53 to 4.79 | 1.50 | 0.16 | 0.955 | Nb 74% |
| 61 | 4.62 to 4.81 | 1.52 | 0.12 | 0.954 | Nb 71% |
| 62 | 4.67 to 4.91 | 1.52 | 0.12 | 0.953 | Nb 77% |
| 63 | 4.70 to 4.95 | 1.48 | 0.11 | 0.952 | Nb 75% |
| 64 | 4.79 to 4.96 | 1.48 | 0.10 | 0.951 | Nb 73% |
| 65 | 4.82 to 4.99 | 1.49 | 0.14 | 0.950 | Nb 72% |
| 66 | 4.86 to 5.02 | 1.41 | 0.12 | 0.949 | Nb 81% |
| 67 | 4.90 to 5.04 | 1.40 | 0.13 | 0.949 | Nb 74% |
| 68 | 4.93 to 5.08 | 1.46 | 0.09 | 0.948 | Nb 86% |
| 69 | 5.01 to 5.17 | 1.44 | 0.11 | 0.947 | Nb 86% |
| 70 | 5.07 to 5.20 | 1.42 | 0.09 | 0.946 | Nb 78% |
| 71 | 5.10 to 5.26 | 1.47 | 0.17 | 0.945 | Nb 71% |
| 72 | 5.13 to 5.30 | 1.50 | 0.15 | 0.944 | Nb 79% |
| 73 | 5.14 to 5.34 | 1.38 | 0.13 | 0.943 | Nb 74% |
| 74 | 5.23 to 5.37 | 1.45 | 0.10 | 0.942 | Nb 82% |
| 75 | 5.27 to 5.41 | 1.45 | 0.10 | 0.941 | Nb 85% |
| 76 | 5.33 to 5.50 | 1.43 | 0.08 | 0.940 | Nb 85% |
| 77 | 5.38 to 5.54 | 1.40 | 0.11 | 0.939 | Nb 75% |
| 78 | 5.45 to 5.61 | 1.44 | 0.08 | 0.938 | Nb 90% |
| 79 | 5.47 to 5.65 | 1.43 | 0.10 | 0.936 | Nb 91% |
| 80 | 5.55 to 5.74 | 1.41 | 0.07 | 0.935 | Nb 92% |
| 81 | 5.61 to 5.77 | 1.41 | 0.09 | 0.934 | Nb 92% |
| 82 | 5.65 to 5.82 | 1.42 | 0.08 | 0.933 | Nb 92% |
| 83 | 5.66 to 5.86 | 1.43 | 0.06 | 0.932 | Nb 93% |
| 84 | 5.72 to 5.89 | 1.43 | 0.06 | 0.931 | Nb 93% |
| 85 | 5.81 to 5.95 | 1.45 | 0.06 | 0.929 | Nb 92% |
| 86 | 5.83 to 6.02 | 1.47 | 0.08 | 0.928 | Nb 92% |
| 87 | 5.90 to 6.12 | 1.49 | 0.09 | 0.926 | Nb 93% |
| 88 | 6.02 to 6.19 | 1.51 | 0.11 | 0.925 | Nb 92% |
| 89 | 6.08 to 6.24 | 1.51 | 0.08 | 0.923 | Nb 93% |
| 90 | 6.11 to 6.32 | 1.52 | 0.06 | 0.922 | Nb 92% |
| 91 | 6.13 to 6.39 | 1.53 | 0.06 | 0.920 | Nb 93% |
| 92 | 6.20 to 6.52 | 1.49 | 0.09 | 0.918 | Nb 94% |
| 93 | 6.28 to 6.59 | 1.60 | 0.09 | 0.916 | Nb 95% |
| 94 | 6.34 to 6.62 | 1.56 | 0.05 | 0.915 | Nb 96% |
| 95 | 6.39 to 6.66 | 1.52 | 0.07 | 0.914 | Nb 96% |
| 96 | 6.45 to 6.70 | 1.52 | 0.07 | 0.913 | Nb 96% |
| 97 | 6.55 to 6.75 | 1.54 | 0.05 | 0.911 | Nb 96% |
| 98 | 6.64 to 6.83 | 1.51 | 0.07 | 0.907 | Nb 97% |
| 99 | 6.81 to 6.89 | 1.45 | 0.05 | 0.906 | Nb 97% |
| 100 | 6.81 to 7.01 | 1.51 | 0.10 | 0.904 | Nb 97% |
| 101 | 6.90 to 7.06 | 1.54 | 0.09 | 0.902 | Nb 98% |
| 102 | 6.92 to 7.12 | 1.56 | 0.07 | 0.901 | Nb 98% |
| 103 | 6.95 to 7.24 | 1.49 | 0.04 | 0.899 | Nb 97% |
| 104 | 7.03 to 7.26 | 1.53 | 0.05 | 0.898 | Nb 98% |
| 105 | 7.07 to 7.30 | 1.49 | 0.07 | 0.896 | Nb 98% |
| 106 | 7.10 to 7.41 | 1.60 | 0.10 | 0.895 | Nb 99% |
| 107 | 7.15 to 7.53 | 1.47 | 0.06 | 0.893 | Nb 97% |
| 108 | 7.18 to 7.63 | 1.56 | 0.07 | 0.889 | Nb 98% |

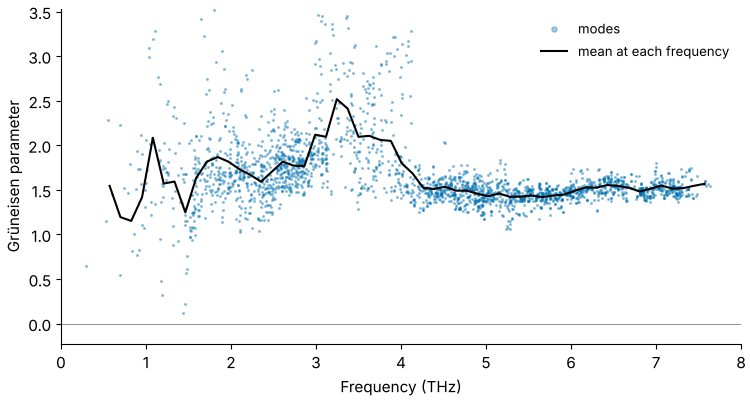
The volume Grüneisen parameters of 2,500 modes of F1 picked at random from the mesh, of which 15 lie outside the plot. A positive one softens as the crystal swells. Modes with a negative one hold 0.0% of the heat capacity at 300 K.

### Expansion to first order

Warming at a fixed cell builds up a thermal pressure, positive in compression, whose slope with temperature is Σ c·γᵢ/V over the modes, where c is a mode's heat capacity. Letting the cell yield turns that into α = S·Σ c·γ/V. At 300 K, Cv = 2.8690 k per atom and V = 18.562 Å³ per atom, so Cv/V = 2.1340 MPa/K.

| Direction | γ, weighted by heat capacity | Thermal pressure's slope (MPa/K) | α (10⁻⁶/K) |
| --- | --- | --- | --- |
| xx | 1.746 | 3.725 | 11.63 |
| yy | 1.826 | 3.897 | 11.41 |
| zz | 1.383 | 2.950 | 1.02 |
| yz | 0.004 | 0.009 | 0.16 |
| xz | 0.000 | −0.001 | −0.02 |
| xy | −0.001 | −0.001 | −0.02 |

The first three add up to a volume coefficient of 24.1×10⁻⁶/K, and the shears are engineering strains. The tensor's principal values are 1.0, 11.4, 11.6×10⁻⁶/K. Zero-point motion alone swells the static cell by 0.25% in volume. The heat capacity at constant pressure adds T·V·α·C·α, which is 0.0366 k per atom at 300 K.

| T (K) | γ = αBV/Cv | α along a (10⁻⁶/K) | along b | along c | α volume | Volume over the static one (%) | Cp (J/(K mol of atoms)) |
| --- | --- | --- | --- | --- | --- | --- | --- |
| 30 | 1.787 | 2.82 | 2.27 | −0.79 | 4.22 | 0.252 | 3.920 |
| 40 | 1.781 | 4.19 | 3.49 | −0.61 | 6.96 | 0.258 | 6.489 |
| 50 | 1.764 | 5.37 | 4.65 | −0.33 | 9.56 | 0.266 | 9.000 |
| 75 | 1.726 | 7.61 | 7.01 | 0.27 | 14.72 | 0.297 | 14.183 |
| 100 | 1.704 | 9.03 | 8.55 | 0.64 | 18.02 | 0.338 | 17.603 |
| 125 | 1.693 | 9.91 | 9.52 | 0.86 | 20.08 | 0.386 | 19.771 |
| 150 | 1.686 | 10.48 | 10.15 | 0.99 | 21.40 | 0.438 | 21.177 |
| 200 | 1.679 | 11.12 | 10.85 | 1.14 | 22.88 | 0.549 | 22.794 |
| 250 | 1.676 | 11.44 | 11.21 | 1.22 | 23.63 | 0.665 | 23.647 |
| 300 | 1.674 | 11.63 | 11.41 | 1.26 | 24.06 | 0.785 | 24.159 |
| 350 | 1.673 | 11.74 | 11.54 | 1.29 | 24.33 | 0.906 | 24.498 |
| 400 | 1.672 | 11.82 | 11.63 | 1.31 | 24.51 | 1.028 | 24.741 |
| 450 | 1.672 | 11.87 | 11.68 | 1.32 | 24.63 | 1.151 | 24.927 |
| 500 | 1.671 | 11.91 | 11.73 | 1.33 | 24.72 | 1.274 | 25.076 |
| 600 | 1.671 | 11.96 | 11.78 | 1.34 | 24.83 | 1.522 | 25.311 |
| 700 | 1.670 | 11.99 | 11.81 | 1.35 | 24.90 | 1.771 | 25.497 |
| 800 | 1.670 | 12.01 | 11.84 | 1.35 | 24.95 | 2.020 | 25.657 |
| 900 | 1.670 | 12.02 | 11.85 | 1.35 | 24.98 | 2.270 | 25.802 |
| 1000 | 1.670 | 12.03 | 11.86 | 1.36 | 25.00 | 2.519 | 25.937 |

Under 30 K the mesh is too coarse for the few modes that count.

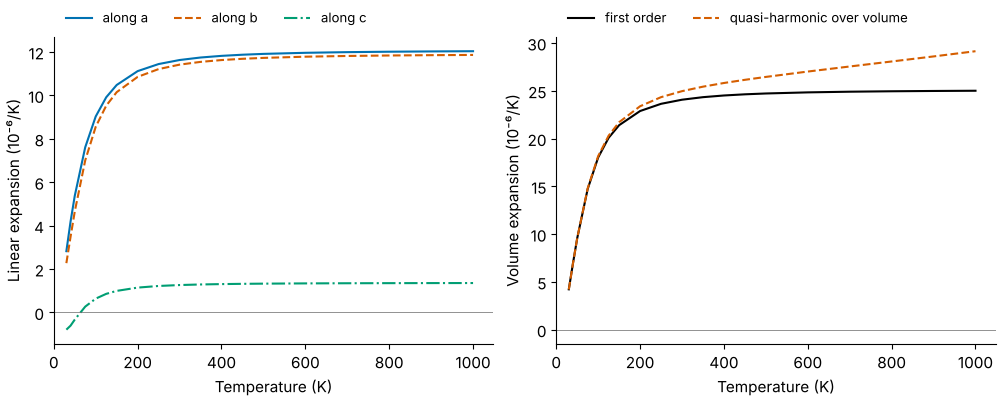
The coefficients of thermal expansion of F1, along the conventional cell's axes to first order (left) and of its volume (right). The quasi-harmonic curve ends where its least free energy leaves the volumes in the fit, or at 1,000 K.

### The quasi-harmonic approximation over volume

At each of these volumes the cell's shape and the atoms were relaxed in the static potential, and the phonons were calculated again. Energies are in meV per atom, the static one being measured from the static minimum.

| Change (%) | Volume (Å³/atom) | Static energy | Static pressure (GPa) | Lowest mode (THz) | Mean (THz) | Phonons' free energy at 0 K | 300 K | 600 K | 900 K | In the fit |
| --- | --- | --- | --- | --- | --- | --- | --- | --- | --- | --- |
| −3.5 | 17.912 | 11.29 | 5.767 | 0.27 | 4.512 | 27.99 | −31.43 | −173.30 | −355.11 | yes |
| −2.0 | 18.191 | 3.58 | 3.151 | 0.26 | 4.404 | 27.32 | −33.42 | −177.14 | −360.83 | yes |
| −1.0 | 18.376 | 0.88 | 1.529 | 0.26 | 4.334 | 26.89 | −34.76 | −179.74 | −364.70 | yes |
| 0.0 | 18.562 | 0.00 | 0.000 | 0.26 | 4.265 | 26.46 | −36.11 | −182.35 | −368.60 | yes |
| 1.0 | 18.748 | 0.84 | −1.441 | 0.25 | 4.196 | 26.03 | −37.46 | −184.97 | −372.51 | yes |
| 2.0 | 18.933 | 3.31 | −2.800 | 0.25 | 4.129 | 25.61 | −38.82 | −187.62 | −376.46 | yes |
| 3.5 | 19.212 | 9.84 | −4.691 | 0.25 | 4.030 | 25.00 | −40.86 | −191.59 | −382.37 | yes |
| 5.0 | 19.490 | 19.51 | −6.419 | 0.24 | 3.939 | 24.43 | −42.74 | −195.24 | −387.83 | yes |
| 7.0 | 19.861 | 36.84 | −8.495 | 0.24 | 3.814 | 23.66 | −45.48 | −200.59 | −395.81 | yes |
| 9.5 | 20.326 | 64.79 | −10.747 | 0.23 | 3.662 | 22.72 | −49.04 | −207.57 | −406.23 | yes |

The static energy is fitted by a third-order Birch–Murnaghan curve, which gives the calculated pressures within 0.02 GPa, and the phonons' free energy by a parabola, which misses it at 300 K by at most 0.091 meV per atom. Their sum F is least at the equilibrium volume. There B = V·∂²F/∂V², α = (∂s/∂V)/B with s the entropy, and Cp = Cv + T·V·B·α².

| T (K) | Volume (Å³/atom) | B (GPa) | α volume (10⁻⁶/K) | The same to first order | Cp (J/(K mol of atoms)) |
| --- | --- | --- | --- | --- | --- |
| 0 | 18.6080 | 147.2 | 0.0 | 0.0 | 0.000 |
| 50 | 18.6110 | 146.9 | 9.6 | 9.6 | 9.054 |
| 75 | 18.6171 | 146.6 | 14.8 | 14.7 | 14.243 |
| 100 | 18.6249 | 146.1 | 18.2 | 18.0 | 17.658 |
| 125 | 18.6333 | 145.7 | 20.3 | 20.1 | 19.818 |
| 150 | 18.6436 | 145.2 | 21.7 | 21.4 | 21.218 |
| 200 | 18.6647 | 144.3 | 23.4 | 22.9 | 22.824 |
| 250 | 18.6870 | 143.3 | 24.3 | 23.6 | 23.671 |
| 300 | 18.7100 | 142.3 | 25.0 | 24.1 | 24.180 |
| 350 | 18.7335 | 141.3 | 25.4 | 24.3 | 24.518 |
| 400 | 18.7576 | 140.2 | 25.8 | 24.5 | 24.762 |
| 450 | 18.7818 | 139.2 | 26.1 | 24.6 | 24.950 |
| 500 | 18.8065 | 138.2 | 26.4 | 24.7 | 25.104 |
| 600 | 18.8572 | 136.1 | 27.0 | 24.8 | 25.353 |
| 700 | 18.9084 | 134.1 | 27.5 | 24.9 | 25.559 |
| 800 | 18.9609 | 132.0 | 28.1 | 24.9 | 25.744 |
| 900 | 19.0146 | 129.9 | 28.6 | 25.0 | 25.921 |
| 1000 | 19.0701 | 127.7 | 29.1 | 25.0 | 26.095 |

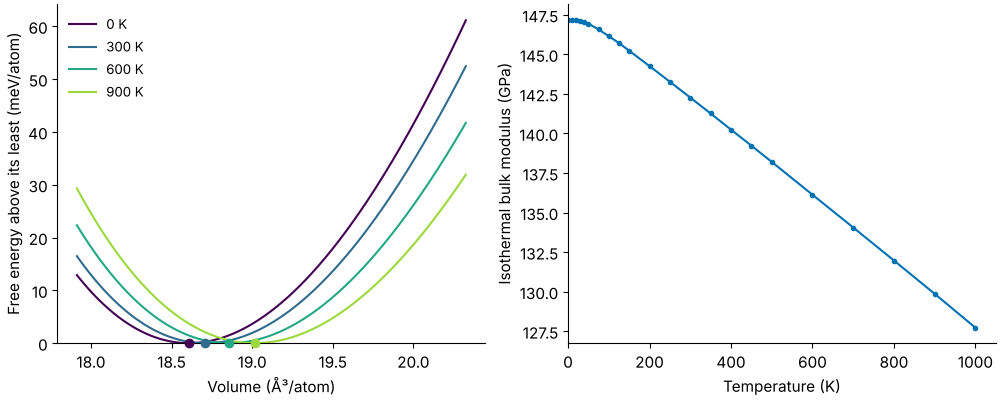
The fitted quasi-harmonic free energy of F1 against volume, each curve measured from its own lowest value, with a dot on each minimum that lies inside the range (left). The bulk modulus is the curvature at the minimum (right).

### Error bars

The first-order calculation was repeated with a supercell of 1080 atoms, a mesh of 8×8×4 and strains of ±1.0%. Its lowest mode is 0.30 THz. At 300 K the two runs give the following.

| Run | α along a (10⁻⁶/K) | along b | along c | α volume | γ = αBV/Cv | Static B (GPa) | Cp (J/(K mol of atoms)) | Entropy (J/(K mol of atoms)) |
| --- | --- | --- | --- | --- | --- | --- | --- | --- |
| Main | 11.63 | 11.41 | 1.26 | 24.06 | 1.67 | 148.45 | 24.16 | 37.67 |
| Repeated | 11.64 | 11.40 | 1.25 | 24.05 | 1.67 | 148.48 | 24.16 | 37.67 |

The fit over volume was repeated without an outer volume.

| Fit | B (GPa) | α volume (10⁻⁶/K) |
| --- | --- | --- |
| All volumes | 142.27 | 24.96 |
| Without the smallest | 142.30 | 24.89 |
| Without the largest | 142.80 | 24.88 |

The potential was tested against r²SCAN+rVV10 in a cell of 36 atoms of F1, at rest and with every atom moved at random by about 0.06 Å along each axis, one way and then the opposite way. The part of the forces that changes sign is harmonic, and the part that keeps its sign is anharmonic.

| Part | DFT's rms force (eV/Å) | The potential's over DFT's, by least squares | Rms miss |
| --- | --- | --- | --- |
| Harmonic | 0.6298 | 1.03 | 6% |
| Anharmonic | 0.0776 | 0.96 | 27% |

Scaling each set of constants to match DFT gives a further row. The expansion goes as the cubic constants over the square of the harmonic ones, γ as their plain ratio, B as the harmonic ones, and the entropy as −1.5R times their logarithm.

| Value | Source | Arithmetic | Change |
| --- | --- | --- | --- |
| Volume expansion, first order (10⁻⁶/K) | supercell, mesh and strain | 24.05 − 24.06 | −0.01 |
| Volume expansion, first order (10⁻⁶/K) | the two theories | 24.96 − 24.06 | 0.90 |
| Volume expansion, first order (10⁻⁶/K) | the overall force ratio to DFT | 24.06 × (1.03²/0.96 − 1) | 2.53 |
| Volume expansion, quasi-harmonic over volume (10⁻⁶/K) | the two theories | 24.06 − 24.96 | −0.90 |
| Volume expansion, quasi-harmonic over volume (10⁻⁶/K) | the fit's range | 24.88 − 24.96 | −0.08 |
| Volume expansion, quasi-harmonic over volume (10⁻⁶/K) | the overall force ratio to DFT | 24.96 × (1.03²/0.96 − 1) | 2.62 |
| Grüneisen parameter, αBV/Cv | supercell, mesh and strain | 1.67 − 1.67 | 0.00 |
| Grüneisen parameter, αBV/Cv | the two theories | 0.90 × 0.0696, which is BV/Cv in 10⁶ K | 0.06 |
| Grüneisen parameter, αBV/Cv | the overall force ratio to DFT | 1.67 × (1.03/0.96 − 1) | 0.12 |
| Cp (J/(K mol of atoms)) | supercell, mesh and strain | 24.16 − 24.16 | 0.00 |
| Cp (J/(K mol of atoms)) | the expansion's bar | 2 × 2.69/24.06 × 0.30, which is Cp − Cv | 0.07 |
| Vibrational entropy (J/(K mol of atoms)) | supercell, mesh and strain | 37.67 − 37.67 | 0.00 |
| Vibrational entropy (J/(K mol of atoms)) | the overall force ratio to DFT | 1.5R × ln 1.03 | 0.37 |
| Static bulk modulus (GPa) | supercell, mesh and strain | 148.48 − 148.45 | 0.03 |
| Static bulk modulus (GPa) | the overall force ratio to DFT | 148.45 × (1/1.03 − 1) | −4.32 |
| Bulk modulus, quasi-harmonic over volume (GPa) | the fit's range | 142.80 − 142.27 | 0.53 |
| Bulk modulus, quasi-harmonic over volume (GPa) | the overall force ratio to DFT | 142.27 × (1/1.03 − 1) | −4.14 |

A value's bar is the root of the sum of the squares of its changes, and at least one in the last place that is printed.

## The polymorph's values

| At 300 K | Value | Error bar | The bar covers |
| --- | --- | --- | --- |
| Volume expansion, first order (10⁻⁶/K) | 24.1 | ±2.7 | supercell, mesh and strain; the two theories; the overall force ratio to DFT |
| Volume expansion, quasi-harmonic over volume (10⁻⁶/K) | 25.0 | ±2.8 | the two theories; the fit's range; the overall force ratio to DFT |
| Grüneisen parameter, αBV/Cv | 1.67 | ±0.13 | supercell, mesh and strain; the two theories; the overall force ratio to DFT |
| Cp (J/(K mol of atoms)) | 24.16 | ±0.07 | supercell, mesh and strain; the expansion's bar |
| Vibrational entropy (J/(K mol of atoms)) | 37.67 | ±0.37 | supercell, mesh and strain; the overall force ratio to DFT |
| Static bulk modulus (GPa) | 148.4 | ±4.3 | supercell, mesh and strain; the overall force ratio to DFT |
| Bulk modulus, quasi-harmonic over volume (GPa) | 142.3 | ±4.2 | the fit's range; the overall force ratio to DFT |
| Cp (J/(g K)) | 0.191 | ±0.001 | supercell, mesh and strain; the expansion's bar |
| Debye temperature of the hot limit, from the mean square frequency (K) | 286 | not calculated | nothing |

The linear expansion of F1 at 300 K, to first order and in 10⁻⁶/K, is:

| Run | Along a | Along b | Along c | Least principal value | Middle | Greatest |
| --- | --- | --- | --- | --- | --- | --- |
| Main | 11.6 | 11.4 | 1.3 | 1.0 | 11.4 | 11.6 |
| Repeated with other settings | 11.6 | 11.4 | 1.2 | 1.0 | 11.4 | 11.6 |

No bar covers anharmonicity beyond the quasi-harmonic level or the functional's error. The test against DFT enters only as overall ratios of the forces in a fixed cell, and strains nothing, so the potential's error can be far over these bars, most of all in the bulk modulus. Values above room temperature assume that the phase survives. The electrons' heat capacity is left out.
